# Local structure and the atoms' vibrations: Cs8Na8LiGaCuAgCl20, polymorph F2

The nominal charges in Cs8Na8LiGaCuAgCl20 are Cs +1, Na +1, Li +1, Ga +1, Cu +1, Ag +1 and Cl -1.

The phonons here are calculated in the learned interatomic potential that was used for the structure search.

Total scattering and X-ray absorption fine structure see distances between atoms, blurred by vibration. Neighbours tend to move together, so the blur is less than their separate motions would give. For two atoms joined by the unit vector d, the mean square relative displacement is σ² = d·U₁·d + d·U₂·d − 2⟨(d·u₁)(d·u₂)⟩, where U is an atom's own mean square displacement and the last term is summed over all the phonons with their phases.

Polymorph F2 is an ensemble of orderings, and the values are those of ordering F2-1 (P1, 40 atoms) alone. It stands for 95% of the weight at 300 K, which is its own and that of any other orderings that weren't calculated and are assigned to it. It is periodic, so disorder among the sites isn't included.

## Polymorph F2

The phonons are the learned potential's, from a supercell of 1560 atoms and a mesh of 8×8×6 wave vectors. Distances are those of its static structure, with no thermal expansion.

### Near contacts

Each row is a set of contacts that symmetry makes equal, in the first shell of its two elements. Two elements are listed if their shortest distance is within 1.25 times the larger of their nearest-neighbour distances. A shell ends at the widest gap in their distances that begins within 1.35 times the shortest. σ² is in Å². The last column is the share of the two atoms' separate motion at 300 K that their moving together removes.

| Pair | Length (Å) | In the primitive cell | σ² at 20 K | σ² at 100 K | σ² at 200 K | σ² at 300 K | σ² at 450 K | σ² at 600 K | Correlation |
| --- | --- | --- | --- | --- | --- | --- | --- | --- | --- |
| Li–Cl | 2.300 | 1 | 0.0078 | 0.0081 | 0.0096 | 0.0119 | 0.0161 | 0.0206 | 83% |
| Li–Cl | 2.357 | 1 | 0.0087 | 0.0093 | 0.0116 | 0.0149 | 0.0206 | 0.0266 | 80% |
| Li–Cl | 2.383 | 1 | 0.0090 | 0.0096 | 0.0122 | 0.0157 | 0.0218 | 0.0282 | 69% |
| Li–Cl | 2.415 | 1 | 0.0106 | 0.0115 | 0.0150 | 0.0199 | 0.0280 | 0.0365 | 69% |
| Cs–Li | 3.816 | 1 | 0.0099 | 0.0143 | 0.0222 | 0.0311 | 0.0451 | 0.0593 | 44% |
| Cs–Li | 3.936 | 1 | 0.0097 | 0.0139 | 0.0215 | 0.0301 | 0.0435 | 0.0572 | 55% |
| Cs–Li | 4.020 | 1 | 0.0105 | 0.0155 | 0.0246 | 0.0346 | 0.0503 | 0.0663 | 56% |
| Cs–Li | 4.407 | 1 | 0.0115 | 0.0188 | 0.0309 | 0.0441 | 0.0646 | 0.0853 | 38% |
| Cs–Li | 4.849 | 1 | 0.0112 | 0.0187 | 0.0309 | 0.0441 | 0.0645 | 0.0853 | 36% |
| Na–Cl | 2.629 | 1 | 0.0055 | 0.0062 | 0.0089 | 0.0122 | 0.0175 | 0.0229 | 74% |
| Na–Cl | 2.654 | 1 | 0.0058 | 0.0067 | 0.0097 | 0.0134 | 0.0193 | 0.0254 | 74% |
| Na–Cl | 2.657 | 1 | 0.0061 | 0.0073 | 0.0109 | 0.0152 | 0.0221 | 0.0291 | 76% |
| Na–Cl | 2.661 | 1 | 0.0058 | 0.0067 | 0.0098 | 0.0135 | 0.0195 | 0.0257 | 75% |
| Na–Cl | 2.669 | 1 | 0.0060 | 0.0070 | 0.0104 | 0.0144 | 0.0208 | 0.0274 | 72% |
| Na–Cl | 2.670 | 1 | 0.0059 | 0.0070 | 0.0104 | 0.0145 | 0.0209 | 0.0275 | 69% |
| Na–Cl | 2.677 | 1 | 0.0060 | 0.0070 | 0.0104 | 0.0144 | 0.0209 | 0.0274 | 71% |
| Na–Cl | 2.677 | 1 | 0.0061 | 0.0072 | 0.0106 | 0.0148 | 0.0214 | 0.0281 | 72% |
| Na–Cl | 2.683 | 1 | 0.0060 | 0.0073 | 0.0109 | 0.0152 | 0.0220 | 0.0290 | 71% |
| Na–Cl | 2.684 | 1 | 0.0061 | 0.0072 | 0.0107 | 0.0148 | 0.0215 | 0.0283 | 70% |
| Na–Cl | 2.691 | 1 | 0.0064 | 0.0076 | 0.0114 | 0.0160 | 0.0232 | 0.0306 | 71% |
| Na–Cl | 2.695 | 1 | 0.0063 | 0.0074 | 0.0111 | 0.0156 | 0.0226 | 0.0297 | 68% |
| Na–Cl | 2.708 | 1 | 0.0065 | 0.0077 | 0.0117 | 0.0164 | 0.0238 | 0.0313 | 72% |
| Na–Cl | 2.715 | 1 | 0.0066 | 0.0079 | 0.0121 | 0.0170 | 0.0246 | 0.0325 | 65% |
| Na–Cl | 2.747 | 1 | 0.0069 | 0.0087 | 0.0136 | 0.0192 | 0.0280 | 0.0370 | 67% |
| Na–Cl | 2.760 | 1 | 0.0072 | 0.0093 | 0.0148 | 0.0210 | 0.0308 | 0.0406 | 63% |
| Na–Cl | 2.766 | 1 | 0.0069 | 0.0095 | 0.0153 | 0.0218 | 0.0319 | 0.0421 | 60% |
| Na–Cl | 2.766 | 1 | 0.0071 | 0.0090 | 0.0141 | 0.0200 | 0.0292 | 0.0386 | 59% |
| Na–Cl | 2.767 | 1 | 0.0075 | 0.0096 | 0.0153 | 0.0218 | 0.0319 | 0.0422 | 60% |
| Na–Cl | 2.773 | 1 | 0.0081 | 0.0109 | 0.0179 | 0.0257 | 0.0378 | 0.0500 | 70% |
| Na–Cl | 2.777 | 1 | 0.0076 | 0.0098 | 0.0156 | 0.0223 | 0.0326 | 0.0431 | 61% |
| Na–Cl | 2.785 | 1 | 0.0086 | 0.0116 | 0.0191 | 0.0275 | 0.0405 | 0.0536 | 65% |
| Na–Cl | 2.795 | 1 | 0.0080 | 0.0104 | 0.0169 | 0.0242 | 0.0355 | 0.0470 | 57% |
| Na–Cl | 2.806 | 1 | 0.0078 | 0.0104 | 0.0169 | 0.0242 | 0.0356 | 0.0470 | 63% |
| Na–Cl | 2.821 | 1 | 0.0095 | 0.0138 | 0.0236 | 0.0342 | 0.0505 | 0.0669 | 55% |
| Na–Cl | 2.822 | 1 | 0.0079 | 0.0106 | 0.0172 | 0.0247 | 0.0362 | 0.0479 | 51% |
| Na–Cl | 2.826 | 1 | 0.0083 | 0.0112 | 0.0184 | 0.0264 | 0.0388 | 0.0513 | 53% |
| Na–Cl | 2.829 | 1 | 0.0082 | 0.0112 | 0.0185 | 0.0266 | 0.0391 | 0.0517 | 59% |
| Na–Cl | 2.836 | 1 | 0.0077 | 0.0104 | 0.0170 | 0.0243 | 0.0357 | 0.0472 | 52% |
| Na–Cl | 2.860 | 1 | 0.0089 | 0.0125 | 0.0211 | 0.0304 | 0.0448 | 0.0594 | 47% |
| Na–Cl | 2.874 | 1 | 0.0092 | 0.0134 | 0.0227 | 0.0329 | 0.0486 | 0.0644 | 43% |
| Na–Cl | 2.887 | 1 | 0.0088 | 0.0131 | 0.0223 | 0.0322 | 0.0475 | 0.0630 | 42% |
| Na–Cl | 2.892 | 1 | 0.0089 | 0.0130 | 0.0220 | 0.0319 | 0.0470 | 0.0623 | 47% |
| Na–Cl | 2.921 | 1 | 0.0111 | 0.0179 | 0.0317 | 0.0463 | 0.0687 | 0.0912 | 37% |
| Na–Cl | 2.923 | 1 | 0.0098 | 0.0151 | 0.0262 | 0.0381 | 0.0563 | 0.0747 | 35% |
| Na–Cl | 2.929 | 1 | 0.0119 | 0.0204 | 0.0367 | 0.0539 | 0.0801 | 0.1064 | 35% |
| Na–Cl | 2.970 | 1 | 0.0114 | 0.0185 | 0.0328 | 0.0480 | 0.0712 | 0.0946 | 27% |
| Na–Cl | 3.011 | 1 | 0.0123 | 0.0215 | 0.0389 | 0.0572 | 0.0850 | 0.1130 | 22% |
| Na–Cl | 3.019 | 1 | 0.0132 | 0.0242 | 0.0443 | 0.0653 | 0.0972 | 0.1292 | 17% |
| Na–Cl | 3.031 | 1 | 0.0122 | 0.0224 | 0.0407 | 0.0599 | 0.0891 | 0.1184 | 24% |
| Na–Cl | 3.082 | 1 | 0.0137 | 0.0312 | 0.0584 | 0.0865 | 0.1289 | 0.1715 | 2% |
| Na–Cl | 3.085 | 1 | 0.0151 | 0.0316 | 0.0591 | 0.0875 | 0.1304 | 0.1735 | −1% |
| Na–Cl | 3.096 | 1 | 0.0163 | 0.0364 | 0.0687 | 0.1018 | 0.1519 | 0.2022 | −5% |
| Cs–Na | 3.691 | 1 | 0.0070 | 0.0122 | 0.0216 | 0.0316 | 0.0469 | 0.0623 | 48% |
| Cu–Cl | 2.240 | 1 | 0.0029 | 0.0032 | 0.0044 | 0.0059 | 0.0083 | 0.0109 | 93% |
| Cu–Cl | 2.284 | 1 | 0.0036 | 0.0049 | 0.0075 | 0.0106 | 0.0154 | 0.0203 | 88% |
| Cu–Cl | 2.320 | 1 | 0.0039 | 0.0052 | 0.0081 | 0.0115 | 0.0167 | 0.0221 | 84% |
| Ga–Cl | 2.347 | 1 | 0.0028 | 0.0031 | 0.0042 | 0.0057 | 0.0080 | 0.0105 | 89% |
| Ga–Cl | 2.396 | 1 | 0.0031 | 0.0036 | 0.0051 | 0.0070 | 0.0101 | 0.0132 | 86% |
| Ga–Cl | 2.502 | 1 | 0.0041 | 0.0053 | 0.0083 | 0.0118 | 0.0172 | 0.0227 | 81% |
| Ag–Cl | 2.607 | 1 | 0.0039 | 0.0055 | 0.0090 | 0.0128 | 0.0188 | 0.0249 | 80% |
| Ag–Cl | 2.616 | 1 | 0.0040 | 0.0058 | 0.0095 | 0.0137 | 0.0201 | 0.0266 | 81% |
| Ag–Cl | 2.667 | 1 | 0.0048 | 0.0078 | 0.0136 | 0.0198 | 0.0292 | 0.0388 | 70% |
| Cs–Cl | 3.256 | 1 | 0.0042 | 0.0060 | 0.0100 | 0.0144 | 0.0213 | 0.0282 | 76% |
| Cs–Cl | 3.289 | 1 | 0.0045 | 0.0068 | 0.0117 | 0.0169 | 0.0250 | 0.0331 | 78% |
| Cs–Cl | 3.333 | 1 | 0.0048 | 0.0075 | 0.0131 | 0.0190 | 0.0281 | 0.0373 | 72% |
| Cs–Cl | 3.337 | 1 | 0.0048 | 0.0076 | 0.0133 | 0.0194 | 0.0286 | 0.0380 | 70% |
| Cs–Cl | 3.342 | 1 | 0.0049 | 0.0080 | 0.0140 | 0.0204 | 0.0303 | 0.0402 | 73% |
| Cs–Cl | 3.347 | 1 | 0.0048 | 0.0074 | 0.0127 | 0.0185 | 0.0274 | 0.0364 | 63% |
| Cs–Cl | 3.348 | 1 | 0.0051 | 0.0079 | 0.0137 | 0.0200 | 0.0296 | 0.0393 | 76% |
| Cs–Cl | 3.353 | 1 | 0.0047 | 0.0076 | 0.0132 | 0.0192 | 0.0284 | 0.0376 | 67% |
| Cs–Cl | 3.359 | 1 | 0.0048 | 0.0076 | 0.0131 | 0.0191 | 0.0283 | 0.0376 | 68% |
| Cs–Cl | 3.361 | 1 | 0.0048 | 0.0076 | 0.0132 | 0.0192 | 0.0284 | 0.0376 | 67% |
| Cs–Cl | 3.365 | 1 | 0.0051 | 0.0079 | 0.0138 | 0.0201 | 0.0297 | 0.0395 | 70% |
| Cs–Cl | 3.367 | 1 | 0.0050 | 0.0082 | 0.0143 | 0.0209 | 0.0309 | 0.0410 | 67% |
| Cs–Cl | 3.384 | 1 | 0.0050 | 0.0079 | 0.0139 | 0.0202 | 0.0299 | 0.0397 | 59% |
| Cs–Cl | 3.386 | 1 | 0.0049 | 0.0089 | 0.0159 | 0.0232 | 0.0344 | 0.0457 | 62% |
| Cs–Cl | 3.387 | 1 | 0.0055 | 0.0091 | 0.0161 | 0.0236 | 0.0350 | 0.0465 | 71% |
| Cs–Cl | 3.392 | 1 | 0.0052 | 0.0083 | 0.0146 | 0.0213 | 0.0315 | 0.0419 | 59% |
| Cs–Cl | 3.393 | 1 | 0.0050 | 0.0082 | 0.0143 | 0.0209 | 0.0309 | 0.0410 | 58% |
| Cs–Cl | 3.405 | 1 | 0.0053 | 0.0085 | 0.0150 | 0.0218 | 0.0324 | 0.0430 | 63% |
| Cs–Cl | 3.409 | 1 | 0.0051 | 0.0083 | 0.0145 | 0.0212 | 0.0314 | 0.0416 | 58% |
| Cs–Cl | 3.415 | 1 | 0.0053 | 0.0086 | 0.0152 | 0.0222 | 0.0329 | 0.0437 | 58% |
| Cs–Cl | 3.416 | 1 | 0.0051 | 0.0085 | 0.0151 | 0.0221 | 0.0327 | 0.0434 | 56% |
| Cs–Cl | 3.441 | 1 | 0.0058 | 0.0103 | 0.0186 | 0.0273 | 0.0406 | 0.0540 | 61% |
| Cs–Cl | 3.442 | 1 | 0.0058 | 0.0106 | 0.0192 | 0.0283 | 0.0420 | 0.0558 | 65% |
| Cs–Cl | 3.442 | 1 | 0.0057 | 0.0099 | 0.0177 | 0.0260 | 0.0386 | 0.0513 | 56% |
| Cs–Cl | 3.444 | 1 | 0.0062 | 0.0106 | 0.0191 | 0.0280 | 0.0416 | 0.0553 | 66% |
| Cs–Cl | 3.445 | 1 | 0.0057 | 0.0100 | 0.0179 | 0.0262 | 0.0390 | 0.0518 | 55% |
| Cs–Cl | 3.449 | 1 | 0.0051 | 0.0101 | 0.0182 | 0.0268 | 0.0398 | 0.0528 | 55% |
| Cs–Cl | 3.455 | 1 | 0.0057 | 0.0100 | 0.0179 | 0.0263 | 0.0390 | 0.0518 | 54% |
| Cs–Cl | 3.460 | 1 | 0.0056 | 0.0100 | 0.0179 | 0.0263 | 0.0390 | 0.0519 | 53% |
| Cs–Cl | 3.465 | 1 | 0.0059 | 0.0108 | 0.0196 | 0.0287 | 0.0427 | 0.0568 | 56% |
| Cs–Cl | 3.467 | 1 | 0.0057 | 0.0100 | 0.0181 | 0.0265 | 0.0394 | 0.0523 | 52% |
| Cs–Cl | 3.469 | 1 | 0.0058 | 0.0103 | 0.0186 | 0.0273 | 0.0405 | 0.0539 | 57% |
| Cs–Cl | 3.488 | 1 | 0.0059 | 0.0108 | 0.0196 | 0.0288 | 0.0428 | 0.0569 | 49% |
| Cs–Cl | 3.495 | 1 | 0.0059 | 0.0112 | 0.0203 | 0.0299 | 0.0445 | 0.0591 | 45% |
| Cs–Cl | 3.498 | 1 | 0.0056 | 0.0113 | 0.0206 | 0.0303 | 0.0451 | 0.0600 | 49% |
| Cs–Cl | 3.504 | 1 | 0.0059 | 0.0112 | 0.0204 | 0.0300 | 0.0446 | 0.0593 | 45% |
| Cs–Cl | 3.509 | 1 | 0.0063 | 0.0113 | 0.0206 | 0.0303 | 0.0451 | 0.0600 | 46% |
| Cs–Cl | 3.514 | 1 | 0.0066 | 0.0123 | 0.0226 | 0.0333 | 0.0496 | 0.0659 | 47% |
| Cs–Cl | 3.516 | 1 | 0.0060 | 0.0111 | 0.0202 | 0.0296 | 0.0441 | 0.0586 | 44% |
| Cs–Cl | 3.517 | 1 | 0.0061 | 0.0117 | 0.0215 | 0.0316 | 0.0470 | 0.0625 | 45% |
| Cs–Cl | 3.523 | 1 | 0.0070 | 0.0136 | 0.0252 | 0.0372 | 0.0553 | 0.0736 | 52% |
| Cs–Cl | 3.527 | 1 | 0.0062 | 0.0123 | 0.0226 | 0.0333 | 0.0495 | 0.0659 | 43% |
| Cs–Cl | 3.529 | 1 | 0.0062 | 0.0118 | 0.0215 | 0.0317 | 0.0471 | 0.0627 | 45% |
| Cs–Cl | 3.533 | 1 | 0.0065 | 0.0122 | 0.0223 | 0.0328 | 0.0488 | 0.0649 | 43% |
| Cs–Cl | 3.564 | 1 | 0.0062 | 0.0120 | 0.0221 | 0.0325 | 0.0484 | 0.0643 | 39% |
| Cs–Cl | 3.567 | 1 | 0.0062 | 0.0120 | 0.0220 | 0.0324 | 0.0482 | 0.0640 | 37% |
| Cs–Cl | 3.580 | 1 | 0.0068 | 0.0139 | 0.0258 | 0.0382 | 0.0569 | 0.0756 | 41% |
| Cs–Cl | 3.584 | 1 | 0.0069 | 0.0138 | 0.0254 | 0.0376 | 0.0559 | 0.0744 | 43% |
| Cs–Cl | 3.585 | 1 | 0.0066 | 0.0129 | 0.0237 | 0.0349 | 0.0520 | 0.0691 | 41% |
| Cs–Cl | 3.589 | 1 | 0.0061 | 0.0114 | 0.0208 | 0.0306 | 0.0456 | 0.0606 | 43% |
| Cs–Cl | 3.602 | 1 | 0.0065 | 0.0132 | 0.0243 | 0.0359 | 0.0534 | 0.0710 | 38% |
| Cs–Cl | 3.620 | 1 | 0.0073 | 0.0154 | 0.0288 | 0.0426 | 0.0635 | 0.0845 | 36% |
| Cs–Cl | 3.627 | 1 | 0.0069 | 0.0167 | 0.0315 | 0.0466 | 0.0695 | 0.0925 | 37% |
| Cs–Cl | 3.642 | 1 | 0.0072 | 0.0145 | 0.0269 | 0.0398 | 0.0592 | 0.0788 | 39% |
| Cs–Cl | 3.653 | 1 | 0.0084 | 0.0199 | 0.0377 | 0.0559 | 0.0835 | 0.1111 | 30% |
| Cu–Ag | 3.014 | 1 | 0.0072 | 0.0189 | 0.0364 | 0.0542 | 0.0811 | 0.1080 | 32% |
| Cs–Cu | 3.886 | 1 | 0.0067 | 0.0178 | 0.0343 | 0.0511 | 0.0764 | 0.1017 | 40% |
| Cs–Cu | 3.933 | 1 | 0.0067 | 0.0167 | 0.0321 | 0.0477 | 0.0714 | 0.0950 | 42% |
| Cs–Cu | 4.027 | 1 | 0.0062 | 0.0157 | 0.0300 | 0.0446 | 0.0667 | 0.0888 | 40% |
| Cs–Cu | 4.255 | 1 | 0.0074 | 0.0209 | 0.0404 | 0.0602 | 0.0900 | 0.1199 | 38% |
| Cs–Cu | 4.255 | 1 | 0.0075 | 0.0211 | 0.0408 | 0.0607 | 0.0909 | 0.1210 | 39% |
| Ga–Ag | 2.454 | 1 | 0.0020 | 0.0025 | 0.0038 | 0.0053 | 0.0077 | 0.0101 | 88% |
| Cs–Ga | 4.037 | 1 | 0.0055 | 0.0141 | 0.0271 | 0.0402 | 0.0601 | 0.0800 | 35% |
| Cs–Ga | 4.045 | 1 | 0.0054 | 0.0131 | 0.0249 | 0.0370 | 0.0553 | 0.0737 | 38% |
| Cs–Ga | 4.194 | 1 | 0.0057 | 0.0150 | 0.0288 | 0.0428 | 0.0639 | 0.0851 | 29% |
| Cs–Ga | 4.527 | 1 | 0.0043 | 0.0094 | 0.0175 | 0.0259 | 0.0386 | 0.0514 | 51% |
| Cs–Ga | 5.043 | 1 | 0.0058 | 0.0151 | 0.0290 | 0.0432 | 0.0645 | 0.0859 | 25% |
| Cs–Ag | 3.890 | 1 | 0.0060 | 0.0172 | 0.0334 | 0.0498 | 0.0746 | 0.0993 | 41% |
| Cs–Ag | 3.942 | 1 | 0.0049 | 0.0127 | 0.0245 | 0.0364 | 0.0545 | 0.0725 | 43% |
| Cs–Ag | 4.239 | 1 | 0.0066 | 0.0205 | 0.0401 | 0.0598 | 0.0896 | 0.1193 | 17% |
| Cs–Ag | 4.491 | 1 | 0.0068 | 0.0209 | 0.0409 | 0.0610 | 0.0914 | 0.1217 | 17% |

Where a shell is narrow, a measurement sees its thermal σ² and the static variance of its lengths added together. By kind, and split at any gap of over 0.2 Å, these are:

| Pair | Contacts in the primitive cell | Mean length (Å) | Static variance (Å²) | Thermal σ² at 20 K (Å²) | At 300 K | Range of lengths (Å) | Range of σ² at 300 K |
| --- | --- | --- | --- | --- | --- | --- | --- |
| Li–Cl | 4 | 2.364 | 0.0018 | 0.0090 | 0.0156 | 2.300 to 2.415 | 0.0119 to 0.0199 |
| Cs–Li from 3.82 Å | 3 | 3.924 | 0.0070 | 0.0100 | 0.0319 | 3.816 to 4.020 | 0.0301 to 0.0346 |
| Cs–Li from 4.41 Å | 1 | 4.407 | 0.0000 | 0.0115 | 0.0441 | 4.407 to 4.407 | 0.0441 to 0.0441 |
| Cs–Li from 4.85 Å | 1 | 4.849 | 0.0000 | 0.0112 | 0.0441 | 4.849 to 4.849 | 0.0441 to 0.0441 |
| Na–Cl | 43 | 2.812 | 0.0168 | 0.0085 | 0.0312 | 2.629 to 3.096 | 0.0122 to 0.1018 |
| Cs–Na | 1 | 3.691 | 0.0000 | 0.0070 | 0.0316 | 3.691 to 3.691 | 0.0316 to 0.0316 |
| Cu–Cl | 3 | 2.281 | 0.0011 | 0.0035 | 0.0093 | 2.240 to 2.320 | 0.0059 to 0.0115 |
| Ga–Cl | 3 | 2.415 | 0.0042 | 0.0034 | 0.0082 | 2.347 to 2.502 | 0.0057 to 0.0118 |
| Ag–Cl | 3 | 2.630 | 0.0007 | 0.0043 | 0.0154 | 2.607 to 2.667 | 0.0128 to 0.0198 |
| Cs–Cl | 55 | 3.462 | 0.0089 | 0.0057 | 0.0278 | 3.256 to 3.653 | 0.0144 to 0.0559 |
| Cu–Ag | 1 | 3.014 | 0.0000 | 0.0072 | 0.0542 | 3.014 to 3.014 | 0.0542 to 0.0542 |
| Cs–Cu from 3.89 Å | 3 | 3.949 | 0.0034 | 0.0065 | 0.0478 | 3.886 to 4.027 | 0.0446 to 0.0511 |
| Cs–Cu from 4.25 Å | 2 | 4.255 | 0.0000 | 0.0074 | 0.0605 | 4.255 to 4.255 | 0.0602 to 0.0607 |
| Ga–Ag | 1 | 2.454 | 0.0000 | 0.0020 | 0.0053 | 2.454 to 2.454 | 0.0053 to 0.0053 |
| Cs–Ga from 4.04 Å | 3 | 4.092 | 0.0052 | 0.0055 | 0.0400 | 4.037 to 4.194 | 0.0370 to 0.0428 |
| Cs–Ga from 4.53 Å | 1 | 4.527 | 0.0000 | 0.0043 | 0.0259 | 4.527 to 4.527 | 0.0259 to 0.0259 |
| Cs–Ga from 5.04 Å | 1 | 5.043 | 0.0000 | 0.0058 | 0.0432 | 5.043 to 5.043 | 0.0432 to 0.0432 |
| Cs–Ag from 3.89 Å | 2 | 3.916 | 0.0007 | 0.0054 | 0.0431 | 3.890 to 3.942 | 0.0364 to 0.0498 |
| Cs–Ag from 4.24 Å | 1 | 4.239 | 0.0000 | 0.0066 | 0.0598 | 4.239 to 4.239 | 0.0598 to 0.0598 |
| Cs–Ag from 4.49 Å | 1 | 4.491 | 0.0000 | 0.0068 | 0.0610 | 4.491 to 4.491 | 0.0610 to 0.0610 |

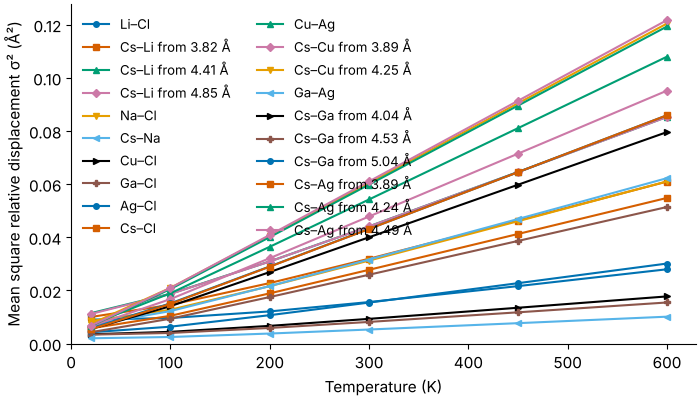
The mean σ² of each kind of near contact in F2. A stiff bond has a small value that rises slowly.

### Pair distribution

Every pair within 13.5 Å adds a Gaussian of variance σ² at its distance. With ρᵢⱼ(r) the pairs of two elements per Å and per atom, each counted from both of its atoms, ρ the atoms per Å³ and w an element's weight, G(r) = Σ wᵢ·wⱼ·ρᵢⱼ(r)/(⟨w⟩²·r) − 4πr·ρ. Here ρ = 1/29.148. For X-rays w is taken as the atomic number, and for neutrons it is the natural element's scattering length in pymatgen's table. That length is negative for Li, whose pairs with the other elements give negative peaks. At 300 K, in 1/Å²:

| r (Å) | X-rays | neutrons |
| --- | --- | --- |
| 1.20 | −0.52 | −0.52 |
| 1.30 | −0.56 | −0.56 |
| 1.40 | −0.60 | −0.60 |
| 1.50 | −0.65 | −0.65 |
| 1.60 | −0.69 | −0.69 |
| 1.70 | −0.73 | −0.73 |
| 1.80 | −0.78 | −0.78 |
| 1.90 | −0.82 | −0.82 |
| 2.00 | −0.86 | −0.86 |
| 2.10 | −0.86 | −0.84 |
| 2.20 | −0.74 | −0.64 |
| 2.30 | −0.58 | −0.46 |
| 2.40 | −0.41 | −0.41 |
| 2.50 | −0.38 | −0.32 |
| 2.60 | −0.39 | 0.01 |
| 2.70 | −0.40 | 0.20 |
| 2.80 | −0.59 | −0.04 |
| 2.90 | −0.80 | −0.43 |
| 3.00 | −0.90 | −0.70 |
| 3.10 | −0.70 | −0.71 |
| 3.20 | −0.05 | −0.35 |
| 3.30 | 0.85 | 0.25 |
| 3.40 | 1.39 | 0.69 |
| 3.50 | 1.26 | 0.78 |
| 3.60 | 0.78 | 0.73 |
| 3.70 | 0.39 | 0.81 |
| 3.80 | 0.27 | 1.03 |
| 3.90 | 0.34 | 1.20 |
| 4.00 | 0.45 | 1.18 |
| 4.10 | 0.54 | 0.99 |
| 4.20 | 0.64 | 0.76 |
| 4.30 | 0.77 | 0.55 |
| 4.40 | 0.83 | 0.33 |
| 4.50 | 0.73 | 0.07 |
| 4.60 | 0.44 | −0.21 |
| 4.70 | 0.06 | −0.47 |
| 4.80 | −0.27 | −0.66 |
| 4.90 | −0.49 | −0.77 |
| 5.00 | −0.58 | −0.80 |
| 5.10 | −0.56 | −0.76 |
| 5.20 | −0.52 | −0.67 |
| 5.30 | −0.52 | −0.59 |
| 5.40 | −0.58 | −0.53 |
| 5.50 | −0.68 | −0.50 |
| 5.60 | −0.77 | −0.48 |
| 5.70 | −0.81 | −0.48 |
| 5.80 | −0.79 | −0.46 |
| 5.90 | −0.67 | −0.38 |
| 6.00 | −0.47 | −0.23 |
| 6.10 | −0.23 | −0.04 |
| 6.20 | 0.02 | 0.15 |
| 6.30 | 0.23 | 0.26 |
| 6.40 | 0.40 | 0.30 |
| 6.50 | 0.52 | 0.28 |
| 6.60 | 0.62 | 0.26 |
| 6.70 | 0.70 | 0.29 |
| 6.80 | 0.74 | 0.38 |
| 6.90 | 0.74 | 0.48 |
| 7.00 | 0.71 | 0.55 |
| 7.10 | 0.66 | 0.57 |
| 7.20 | 0.58 | 0.55 |
| 7.30 | 0.47 | 0.50 |
| 7.40 | 0.33 | 0.46 |
| 7.50 | 0.20 | 0.44 |
| 7.60 | 0.09 | 0.41 |
| 7.70 | −0.03 | 0.34 |
| 7.80 | −0.18 | 0.22 |
| 7.90 | −0.34 | 0.03 |
| 8.00 | −0.48 | −0.18 |

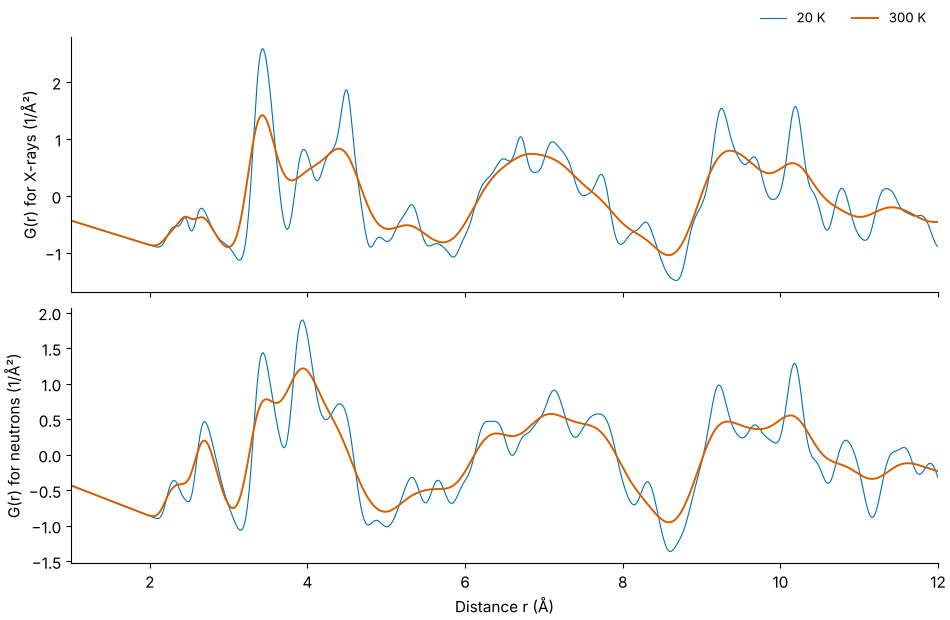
The reduced pair distribution function of F2 at 20 and 300 K, weighted for X-rays and for neutrons. The peaks' widths come from harmonic vibration alone, with no instrument's blur.

### Kinetic energies and isotopes

An atom's kinetic energy K is half of its share of every mode's energy, and its mean force constant is its mass times its mean square angular frequency. K exceeds the classical 3kT/2 by an amount that, when hot, goes as the force constant over the mass, so among one element's sites the stiffest draws the heavy isotopes most. Modes too soft to count elsewhere are given their classical energy here. For a nominal isotope one unit heavier than the element's mean mass m, whether or not it has one, ln β = (K/kT − 3/2)/(m + 1), to first order in the mass. For the first site below at 300 K that is (46.987/25.852 − 1.5)/(6.94 + 1) = 39.99×10⁻³. Between two phases at equilibrium the difference of their 1000 ln β is the vibrational part of the fractionation, per thousand. In the heaviest elements the nucleus's size matters more.

| Element | Atoms | Nearest neighbour (Å) | K at 20 K (meV) | K at 300 K | K at 600 K | Force constant (N/m) | 1000 ln β at 300 K | At 600 K |
| --- | --- | --- | --- | --- | --- | --- | --- | --- |
| Li | 1 | 2.300 | 30.669 | 46.987 | 81.811 | 47 | 39.99 | 10.36 |
| Na | 1 | 2.684 | 14.592 | 40.764 | 78.559 | 37 | 3.20 | 0.81 |
| Na | 1 | 2.747 | 13.474 | 40.493 | 78.422 | 32 | 2.77 | 0.70 |
| Na | 1 | 2.657 | 13.645 | 40.573 | 78.462 | 33 | 2.89 | 0.73 |
| Na | 1 | 2.677 | 15.353 | 41.001 | 78.680 | 41 | 3.58 | 0.91 |
| Na | 1 | 2.715 | 12.760 | 40.352 | 78.350 | 29 | 2.54 | 0.64 |
| Na | 1 | 2.629 | 15.008 | 40.974 | 78.668 | 41 | 3.54 | 0.90 |
| Na | 1 | 2.661 | 14.358 | 40.798 | 78.578 | 37 | 3.26 | 0.82 |
| Na | 1 | 2.766 | 12.807 | 40.306 | 78.326 | 28 | 2.46 | 0.62 |
| Cl | 1 | 2.777 | 11.505 | 40.000 | 78.171 | 35 | 1.30 | 0.33 |
| Cl | 1 | 2.616 | 12.513 | 40.273 | 78.309 | 42 | 1.59 | 0.40 |
| Cl | 1 | 2.677 | 11.877 | 40.131 | 78.238 | 38 | 1.44 | 0.36 |
| Cl | 1 | 2.320 | 13.832 | 40.625 | 78.489 | 53 | 1.96 | 0.50 |
| Cl | 1 | 2.357 | 12.037 | 40.270 | 78.311 | 43 | 1.58 | 0.40 |
| Cl | 1 | 2.415 | 12.155 | 40.193 | 78.270 | 40 | 1.50 | 0.38 |
| Cl | 1 | 2.347 | 13.472 | 40.672 | 78.517 | 54 | 2.01 | 0.51 |
| Cl | 1 | 2.240 | 13.838 | 40.845 | 78.605 | 59 | 2.19 | 0.56 |
| Cl | 1 | 2.300 | 12.859 | 40.440 | 78.398 | 48 | 1.76 | 0.45 |
| Cl | 1 | 2.502 | 12.049 | 40.218 | 78.282 | 41 | 1.53 | 0.39 |
| Cl | 1 | 2.607 | 12.628 | 40.318 | 78.333 | 44 | 1.63 | 0.41 |
| Cl | 1 | 2.715 | 11.630 | 40.052 | 78.197 | 36 | 1.35 | 0.34 |
| Cl | 1 | 2.284 | 13.218 | 40.565 | 78.460 | 51 | 1.90 | 0.48 |
| Cl | 1 | 2.657 | 12.992 | 40.380 | 78.364 | 46 | 1.70 | 0.43 |
| Cl | 1 | 2.654 | 11.948 | 40.166 | 78.256 | 39 | 1.47 | 0.37 |
| Cl | 1 | 2.396 | 13.065 | 40.535 | 78.445 | 50 | 1.86 | 0.47 |
| Cl | 1 | 2.766 | 11.147 | 39.945 | 78.143 | 33 | 1.24 | 0.31 |
| Cl | 1 | 2.677 | 10.416 | 39.851 | 78.096 | 30 | 1.14 | 0.29 |
| Cl | 1 | 2.629 | 12.075 | 40.222 | 78.285 | 41 | 1.53 | 0.39 |
| Cl | 1 | 2.383 | 11.528 | 40.121 | 78.234 | 38 | 1.43 | 0.36 |
| Cu | 1 | 2.240 | 8.902 | 39.858 | 78.104 | 55 | 0.65 | 0.16 |
| Ga | 1 | 2.347 | 13.504 | 40.911 | 78.641 | 121 | 1.17 | 0.30 |
| Ag | 1 | 2.454 | 7.516 | 39.456 | 77.898 | 59 | 0.24 | 0.06 |
| Cs | 1 | 3.289 | 5.918 | 39.120 | 77.727 | 36 | 0.10 | 0.02 |
| Cs | 1 | 3.342 | 5.948 | 39.117 | 77.726 | 36 | 0.10 | 0.02 |
| Cs | 1 | 3.337 | 5.944 | 39.119 | 77.727 | 36 | 0.10 | 0.02 |
| Cs | 1 | 3.256 | 5.738 | 39.096 | 77.716 | 34 | 0.09 | 0.02 |
| Cs | 1 | 3.347 | 5.672 | 39.077 | 77.706 | 32 | 0.09 | 0.02 |
| Cs | 1 | 3.333 | 5.850 | 39.103 | 77.719 | 34 | 0.09 | 0.02 |
| Cs | 1 | 3.387 | 5.893 | 39.107 | 77.721 | 35 | 0.10 | 0.02 |
| Cs | 1 | 3.392 | 5.236 | 39.024 | 77.679 | 26 | 0.07 | 0.02 |

## Limits

As a test, six supercells were drawn from the harmonic phonons' own distribution of displacements, with zero-point motion. This is the rms force that the harmonic constants miss in them, as a share of the whole, at the first of 100, 300 and 600 K where it passes 40%. The test's supercell is smaller than the phonons', and has harmonic constants of its own. A large share need not shift an element's mean frequency much.

| T (K) | All atoms of F2 | Li | Na | Cl | Cu | Ga | Ag | Cs |
| --- | --- | --- | --- | --- | --- | --- | --- | --- |
| 100 | 29% | 26% | 30% | 28% | 44% | 19% | 32% | 24% |
| 300 | 46% | 46% | 49% | 45% | 59% | 31% | 45% | 40% |

The motion is harmonic, so the peaks are symmetric. These values have no error bar of their own. In F2 46% of the rms force at 300 K isn't harmonic, so its values at that temperature and above are rough. For Cu in F2 44% of the rms force isn't harmonic at 100 K, so that element's motion is rough from there. No separate long-range electric term is added to the phonons, so the splitting of longitudinal from transverse optical modes is missing at Γ and rough near it. The list of Cs–Na contacts stops at a gap after 3.691 Å. The next, at 3.940 Å, is still a close one, so the count doesn't give the coordination number.
